# Growing a film: the amorphous limit and substrates: Sn4B6Pb5O18, polymorph F2

The nominal charges in Sn4B6Pb5O18 are Sn +2, B +3, Pb +2 and O -2.

Five copies of S1, of 99 atoms each, were melted in the learned potential at 2500 K, which is superheated and no melting point, and held there for 8 ps. Each liquid was relaxed as it stood, and also cooled from 1875 to 500 K at 43 K/ps and then relaxed.

To melt it, the crystal was expanded and heated in steps. The slowest element's mean square displacement in each step, as the median of the five, and then in each held liquid over its second half:
```
1200 K  0.33 Å²
1600 K  1.68 Å²
2000 K  5.33 Å²
2500 K  10.73 Å²
in the liquids: 11.3 14.3 11.1 16.9 12.9 Å²
```

Energies in meV/atom at 0 K. Strongest Bragg peak (S1 has 0.81; above 0.5 not counted as a glass). Share of the nominal anions bonded to another one.
```
melt  quench   E - E(S1)  V/V(S1)  Bragg peak  paired anions
   1  at once     +112.1     1.02        0.14           0.00
   2  at once      +99.1     1.09        0.18           0.00
   3  at once      +98.8     1.07        0.14           0.00
   4  at once      +96.1     1.01        0.26           0.00
   5  at once     +152.9     1.07        0.15           0.00
   1  cooled       +87.1     1.03        0.18           0.00
   2  cooled       +64.5     1.01        0.18           0.00
   3  cooled       +55.5     0.98        0.16           0.00
   4  cooled       +65.5     1.03        0.17           0.00
   5  cooled       +60.6     1.00        0.17           0.00
at once: 5 glasses, lowest +96.1, mean +111.8, standard deviation 23.8
cooled: 5 glasses, lowest +55.5, mean +66.6, standard deviation 12.1
```

The samples are small and were cooled in picoseconds, so a real amorphous film would lie lower, and the limit is an upper bound. The standard deviation is between melts, and leaves out the error of the potential. Only lattices were compared, with nothing calculated of the interface or of reactions at it. Matches in large cells often arise by chance.

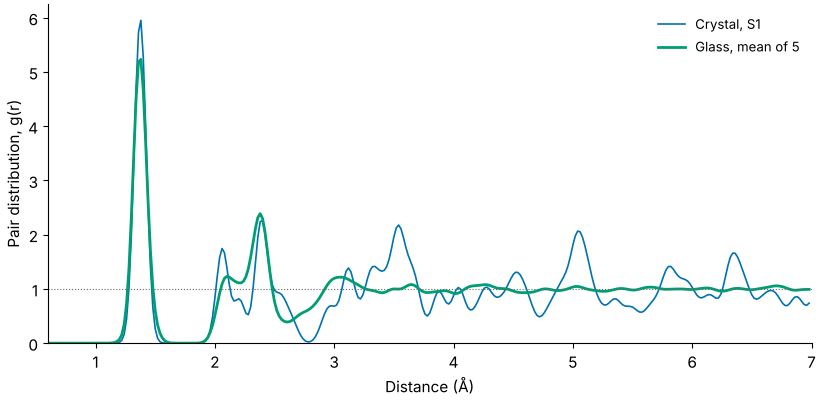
The pair distribution of all atoms in S1 and in the cooled glasses, broadened by 0.05 Å.

Each close polymorph's matches follow. Planes are indexed in the conventional cell on the first line, and a positive strain stretches the film.

```
F2: P1, a b c 5.046 8.455 13.284, angles 77.1 79.5 73.4, from DFT, at this ordering's positions with shared sites taken as one
substrate  face        film plane  cells, film:substrate  area (Å²)  film's strains (%)
Cu         (1 1 1)     (0 1 0)                      1:12       65.9  +0.39 -0.41
Au         (1 1 1)     (0 1 0)                       1:9       65.6  +0.18 -0.62
Al2O3      (0 1 -1 2)  (0 1 1)                       1:3       72.9  +1.47 +1.30
LiNbO3     (0 0 0 1)   (0 1 0)                       1:3       68.0  +1.97 +1.16
MgO        (1 1 1)     (0 1 0)                       1:9       68.3  +2.22 +1.41
Pt         (1 1 1)     (0 0 1)                      2:12       80.2  -0.44 -1.52
substrates that match: 7 of 29, the first 6 shown
```

```
F1: P3, a b c 8.726 8.726 8.253, angles 90.0 90.0 120.0, from DFT, at this ordering's positions with shared sites taken as one
substrate  face        film plane  cells, film:substrate  area (Å²)  film's strains (%)
Cu         (1 1 1)     (0 0 1)                      1:12       65.9  -0.04 -0.04
BaF2       (1 1 1)     (0 0 1)                       1:4       65.8  -0.07 -0.07
Au         (1 1 1)     (0 0 1)                       1:9       65.6  -0.25 -0.25
LiNbO3     (0 0 0 1)   (0 0 1)                       1:3       68.0  +1.54 +1.54
MgO        (1 1 1)     (0 0 1)                       1:9       68.3  +1.78 +1.78
ZnO        (0 0 0 1)   (0 0 1)                       1:7       63.3  -2.04 -2.04
substrates that match: 6 of 29
```

```
S83: P1, a b c 5.027 10.030 11.127, angles 101.8 102.5 90.2, from DFT
substrate  face        film plane  cells, film:substrate  area (Å²)  film's strains (%)
Cu         (1 1 1)     (0 1 -1)                     1:12       65.9  +0.27 -0.57
Au         (1 1 1)     (0 1 -1)                      1:9       65.6  +0.06 -0.77
LiNbO3     (0 0 0 1)   (0 1 -1)                      1:3       68.0  +1.85 +1.00
MgO        (1 1 1)     (0 1 -1)                      1:9       68.3  +2.10 +1.25
LiF        (0 0 1)     (0 0 1)                      2:13      102.8  +1.17 +0.78
Pt         (1 1 1)     (0 0 1)                      2:15      100.2  +1.49 -2.04
substrates that match: 11 of 29, the first 6 shown
```

```
S98: P1, a b c 5.015 8.417 13.393, angles 78.1 79.6 74.1, from DFT
substrate  face        film plane  cells, film:substrate  area (Å²)  film's strains (%)
Cu         (1 1 1)     (0 1 0)                      1:12       65.9  +0.53 -0.81
Au         (1 1 1)     (0 1 0)                       1:9       65.6  +0.32 -1.01
Al2O3      (0 1 -1 2)  (0 1 1)                       1:3       72.9  +2.11 -0.26
LiNbO3     (0 0 0 1)   (0 1 0)                       1:3       68.0  +2.12 +0.76
MgO        (1 1 1)     (0 1 0)                       1:9       68.3  +2.36 +1.01
Pt         (1 1 1)     (0 0 1)                      2:12       80.2  -0.13 -1.10
substrates that match: 7 of 29, the first 6 shown
```

```
S99: P1, a b c 5.008 10.011 11.214, angles 102.6 101.6 91.6, from DFT
substrate  face        film plane  cells, film:substrate  area (Å²)  film's strains (%)
Au         (1 1 1)     (0 1 -1)                      1:9       65.6  +0.38 -0.11
Cu         (1 1 1)     (0 1 -1)                     1:12       65.9  +0.59 +0.09
LiNbO3     (0 0 0 1)   (0 1 -1)                      1:3       68.0  +2.18 +1.67
MgO        (1 1 1)     (0 1 -1)                      1:9       68.3  +2.42 +1.92
Pt         (1 1 1)     (0 0 1)                      2:15      100.2  +0.57 -0.55
Al2O3      (1 1 -2 0)  (0 1 -2)                      1:3      106.6  +2.29 +1.43
substrates that match: 9 of 29, the first 6 shown
```

```
F3: C2, a b c 24.158 4.679 9.488, angles 90.0 102.7 90.0, from DFT, at this ordering's positions with shared sites taken as one
substrate  face        film plane  cells, film:substrate  area (Å²)  film's strains (%)
KBr        (0 0 1)     (1 0 0)                       1:2       42.7  -1.22 -2.56
CdTe       (0 0 1)     (1 0 0)                       1:2       42.6  -1.42 -2.76
Al2O3      (0 0 0 1)   (0 0 1)                       1:3       58.6  +2.16 +1.50
MgO        (0 0 1)     (1 0 0)                      2:10       87.6  +0.03 -1.33
InP        (0 0 1)     (1 0 0)                       2:5       86.6  -0.55 -1.90
Pt         (1 1 1)     (1 0 0)                      2:14       93.6  +2.82 +2.48
substrates that match: 6 of 29
```

```
S84: P1, a b c 5.042 8.308 13.274, angles 99.9 100.9 92.0, from DFT
substrate  face        film plane  cells, film:substrate  area (Å²)  film's strains (%)
Au         (1 1 1)     (0 1 0)                       1:9       65.6  +0.17 -0.34
Cu         (1 1 1)     (0 1 0)                      1:12       65.9  +0.38 -0.14
LiNbO3     (0 0 0 1)   (0 1 0)                       1:3       68.0  +1.96 +1.44
MgO        (1 1 1)     (0 1 0)                       1:9       68.3  +2.21 +1.69
AlN        (0 0 0 1)   (1 0 -1)                     1:13      108.3  +2.23 -2.28
ZnO        (0 0 0 1)   (1 0 -1)                     1:12      108.5  +2.92 -2.76
substrates that match: 6 of 29
```

```
S113: P1, a b c 4.989 8.617 13.171, angles 72.6 79.2 89.4, from DFT
substrate  face        film plane  cells, film:substrate  area (Å²)  film's strains (%)
Au         (1 1 1)     (0 0 1)                       1:6       43.7  +1.38 +0.37
Cu         (1 1 1)     (0 0 1)                       1:8       43.9  +1.59 +0.57
LiNbO3     (0 0 0 1)   (0 1 1)                       1:3       68.0  +2.63 +0.63
MgO        (1 1 1)     (0 1 1)                       1:9       68.3  +2.88 +0.87
Pt         (1 1 1)     (0 0 1)                      2:13       86.9  +1.03 +0.02
MgAl2O4    (1 1 1)     (0 0 1)                       2:3       84.5  -0.37 -1.37
substrates that match: 11 of 29, the first 6 shown
```

Those substrates' conventional cells, in Å, as relaxed in r²SCAN+rVV10:
```
Cu       Fm-3m     3.561 3.561 3.561
Au       Fm-3m     4.103 4.103 4.103
Al2O3    R-3c      4.750 4.750 12.962
LiNbO3   R3c       5.115 5.115 13.844
MgO      Fm-3m     4.187 4.187 4.187
Pt       Fm-3m     3.929 3.929 3.929
BaF2     Fm-3m     6.166 6.166 6.166
ZnO      P6_3mc    3.231 3.231 5.201
LiF      Fm-3m     3.977 3.977 3.977
KBr      Fm-3m     6.537 6.537 6.537
CdTe     F-43m     6.523 6.523 6.523
InP      F-43m     5.887 5.887 5.887
AlN      P6_3mc    3.101 3.101 4.969
MgAl2O4  Fd-3m     8.064 8.064 8.064
```
